# Local structure and the atoms' vibrations: Cs3K4Hg9Au2Cl27, polymorph F1

The nominal charges in Cs3K4Hg9Au2Cl27 are Cs +1, K +1, Hg +2, Au +1 and Cl -1.

The phonons here are calculated in the learned interatomic potential that was used for the structure search.

Total scattering and X-ray absorption fine structure see distances between atoms, blurred by vibration. Neighbours tend to move together, so the blur is less than their separate motions would give. For two atoms joined by the unit vector d, the mean square relative displacement is σ² = d·U₁·d + d·U₂·d − 2⟨(d·u₁)(d·u₂)⟩, where U is an atom's own mean square displacement and the last term is summed over all the phonons with their phases.

Polymorph F1 is an ensemble of orderings. This covers ordering F1-1 (P1, 45 atoms) and ordering F1-4 (P1, 45 atoms), which stand for 89% and 10% of its weight at 300 K, each for itself and for any uncalculated orderings that are assigned to it. The structure F1-2 wasn't calculated here. Its share is assigned to F1-1, which has nearly the same energy and volume in DFT.

## Ordering F1-1

The phonons are the learned potential's, from a supercell of 1485 atoms and a mesh of 8×8×6 wave vectors. Distances are those of its static structure, with no thermal expansion.

### Near contacts

Each row is a set of contacts that symmetry makes equal, in the first shell of its two elements. Two elements are listed if their shortest distance is within 1.25 times the larger of their nearest-neighbour distances. A shell ends at the widest gap in their distances that begins within 1.35 times the shortest. σ² is in Å². The last column is the share of the two atoms' separate motion at 300 K that their moving together removes.

| Pair | Length (Å) | In the primitive cell | σ² at 20 K | σ² at 100 K | σ² at 200 K | σ² at 300 K | σ² at 450 K | σ² at 600 K | Correlation |
| --- | --- | --- | --- | --- | --- | --- | --- | --- | --- |
| K–Cl | 3.024 | 1 | 0.0054 | 0.0076 | 0.0124 | 0.0178 | 0.0261 | 0.0345 | 72% |
| K–Cl | 3.054 | 1 | 0.0059 | 0.0079 | 0.0128 | 0.0184 | 0.0269 | 0.0356 | 77% |
| K–Cl | 3.063 | 1 | 0.0060 | 0.0083 | 0.0136 | 0.0195 | 0.0287 | 0.0380 | 76% |
| K–Cl | 3.100 | 1 | 0.0063 | 0.0089 | 0.0148 | 0.0214 | 0.0315 | 0.0417 | 69% |
| K–Cl | 3.108 | 1 | 0.0065 | 0.0093 | 0.0156 | 0.0226 | 0.0332 | 0.0440 | 72% |
| K–Cl | 3.136 | 1 | 0.0066 | 0.0097 | 0.0164 | 0.0237 | 0.0349 | 0.0463 | 65% |
| K–Cl | 3.147 | 1 | 0.0069 | 0.0103 | 0.0175 | 0.0254 | 0.0376 | 0.0498 | 67% |
| K–Cl | 3.151 | 1 | 0.0070 | 0.0106 | 0.0181 | 0.0263 | 0.0389 | 0.0516 | 66% |
| K–Cl | 3.153 | 1 | 0.0073 | 0.0114 | 0.0198 | 0.0288 | 0.0426 | 0.0566 | 56% |
| K–Cl | 3.153 | 1 | 0.0069 | 0.0104 | 0.0178 | 0.0258 | 0.0381 | 0.0505 | 67% |
| K–Cl | 3.158 | 1 | 0.0074 | 0.0113 | 0.0196 | 0.0286 | 0.0423 | 0.0561 | 70% |
| K–Cl | 3.161 | 1 | 0.0070 | 0.0106 | 0.0183 | 0.0265 | 0.0392 | 0.0520 | 61% |
| K–Cl | 3.166 | 1 | 0.0069 | 0.0109 | 0.0189 | 0.0275 | 0.0406 | 0.0539 | 57% |
| K–Cl | 3.185 | 1 | 0.0075 | 0.0118 | 0.0206 | 0.0300 | 0.0445 | 0.0590 | 62% |
| K–Cl | 3.187 | 1 | 0.0072 | 0.0112 | 0.0194 | 0.0282 | 0.0417 | 0.0554 | 59% |
| K–Cl | 3.206 | 1 | 0.0076 | 0.0121 | 0.0211 | 0.0308 | 0.0456 | 0.0606 | 60% |
| K–Cl | 3.220 | 1 | 0.0079 | 0.0127 | 0.0223 | 0.0326 | 0.0483 | 0.0642 | 58% |
| K–Cl | 3.226 | 1 | 0.0078 | 0.0128 | 0.0227 | 0.0331 | 0.0491 | 0.0651 | 60% |
| K–Cl | 3.238 | 1 | 0.0077 | 0.0137 | 0.0245 | 0.0359 | 0.0533 | 0.0708 | 47% |
| K–Cl | 3.248 | 1 | 0.0080 | 0.0138 | 0.0247 | 0.0361 | 0.0536 | 0.0712 | 50% |
| K–Cl | 3.269 | 1 | 0.0082 | 0.0148 | 0.0265 | 0.0389 | 0.0578 | 0.0768 | 46% |
| K–Cl | 3.284 | 1 | 0.0078 | 0.0138 | 0.0246 | 0.0360 | 0.0534 | 0.0710 | 40% |
| K–Cl | 3.287 | 1 | 0.0093 | 0.0178 | 0.0325 | 0.0479 | 0.0713 | 0.0948 | 48% |
| K–Cl | 3.296 | 1 | 0.0083 | 0.0154 | 0.0278 | 0.0408 | 0.0605 | 0.0804 | 40% |
| K–Cl | 3.304 | 1 | 0.0100 | 0.0197 | 0.0362 | 0.0534 | 0.0795 | 0.1058 | 49% |
| K–Cl | 3.311 | 1 | 0.0084 | 0.0154 | 0.0279 | 0.0410 | 0.0609 | 0.0809 | 39% |
| K–Cl | 3.312 | 1 | 0.0091 | 0.0165 | 0.0300 | 0.0441 | 0.0656 | 0.0871 | 42% |
| K–Cl | 3.318 | 1 | 0.0092 | 0.0170 | 0.0308 | 0.0454 | 0.0674 | 0.0896 | 42% |
| K–Cl | 3.428 | 1 | 0.0120 | 0.0267 | 0.0502 | 0.0744 | 0.1110 | 0.1477 | 11% |
| K–Cl | 3.524 | 1 | 0.0132 | 0.0316 | 0.0601 | 0.0893 | 0.1334 | 0.1775 | −3% |
| K–Cl | 3.527 | 1 | 0.0128 | 0.0305 | 0.0578 | 0.0859 | 0.1282 | 0.1707 | 1% |
| Cs–Cl | 3.362 | 1 | 0.0048 | 0.0077 | 0.0134 | 0.0196 | 0.0290 | 0.0384 | 73% |
| Cs–Cl | 3.370 | 1 | 0.0048 | 0.0077 | 0.0134 | 0.0195 | 0.0288 | 0.0383 | 69% |
| Cs–Cl | 3.374 | 1 | 0.0048 | 0.0077 | 0.0135 | 0.0197 | 0.0291 | 0.0386 | 67% |
| Cs–Cl | 3.385 | 1 | 0.0050 | 0.0081 | 0.0143 | 0.0209 | 0.0309 | 0.0410 | 73% |
| Cs–Cl | 3.385 | 1 | 0.0048 | 0.0079 | 0.0138 | 0.0201 | 0.0298 | 0.0396 | 67% |
| Cs–Cl | 3.409 | 1 | 0.0052 | 0.0091 | 0.0162 | 0.0237 | 0.0351 | 0.0466 | 71% |
| Cs–Cl | 3.431 | 1 | 0.0051 | 0.0087 | 0.0154 | 0.0225 | 0.0333 | 0.0442 | 63% |
| Cs–Cl | 3.434 | 1 | 0.0056 | 0.0096 | 0.0171 | 0.0251 | 0.0373 | 0.0495 | 69% |
| Cs–Cl | 3.450 | 1 | 0.0056 | 0.0100 | 0.0179 | 0.0263 | 0.0390 | 0.0518 | 64% |
| Cs–Cl | 3.451 | 1 | 0.0058 | 0.0104 | 0.0188 | 0.0276 | 0.0410 | 0.0545 | 71% |
| Cs–Cl | 3.471 | 1 | 0.0059 | 0.0111 | 0.0202 | 0.0297 | 0.0442 | 0.0588 | 63% |
| Cs–Cl | 3.489 | 1 | 0.0062 | 0.0115 | 0.0210 | 0.0310 | 0.0460 | 0.0612 | 63% |
| Cs–Cl | 3.493 | 1 | 0.0061 | 0.0112 | 0.0205 | 0.0301 | 0.0448 | 0.0595 | 57% |
| Cs–Cl | 3.501 | 1 | 0.0060 | 0.0109 | 0.0198 | 0.0290 | 0.0432 | 0.0574 | 55% |
| Cs–Cl | 3.525 | 1 | 0.0065 | 0.0126 | 0.0232 | 0.0341 | 0.0508 | 0.0675 | 59% |
| Cs–Cl | 3.534 | 1 | 0.0064 | 0.0125 | 0.0229 | 0.0338 | 0.0503 | 0.0669 | 60% |
| Cs–Cl | 3.541 | 1 | 0.0064 | 0.0125 | 0.0230 | 0.0338 | 0.0504 | 0.0670 | 58% |
| Cs–Cl | 3.544 | 1 | 0.0066 | 0.0128 | 0.0235 | 0.0347 | 0.0517 | 0.0687 | 47% |
| Cs–Cl | 3.560 | 1 | 0.0065 | 0.0127 | 0.0233 | 0.0344 | 0.0511 | 0.0680 | 44% |
| Cs–Cl | 3.599 | 1 | 0.0074 | 0.0157 | 0.0293 | 0.0434 | 0.0647 | 0.0860 | 39% |
| Cs–Cl | 3.652 | 1 | 0.0071 | 0.0156 | 0.0291 | 0.0431 | 0.0642 | 0.0854 | 27% |
| Cs–Cl | 3.653 | 1 | 0.0082 | 0.0191 | 0.0362 | 0.0537 | 0.0802 | 0.1067 | 49% |
| Cs–Cl | 3.658 | 1 | 0.0085 | 0.0209 | 0.0397 | 0.0590 | 0.0881 | 0.1173 | 46% |
| Cs–Cl | 3.674 | 1 | 0.0079 | 0.0186 | 0.0352 | 0.0522 | 0.0779 | 0.1036 | 22% |
| Cs–Cl | 3.696 | 1 | 0.0083 | 0.0197 | 0.0374 | 0.0555 | 0.0829 | 0.1103 | 36% |
| Cs–Cl | 3.790 | 1 | 0.0104 | 0.0369 | 0.0720 | 0.1074 | 0.1608 | 0.2142 | 17% |
| Cs–Cl | 3.825 | 1 | 0.0100 | 0.0273 | 0.0524 | 0.0781 | 0.1167 | 0.1554 | 19% |
| Cs–Cl | 3.891 | 1 | 0.0124 | 0.0365 | 0.0708 | 0.1057 | 0.1581 | 0.2106 | 20% |
| Cs–Cl | 3.988 | 1 | 0.0127 | 0.0481 | 0.0945 | 0.1412 | 0.2114 | 0.2817 | −3% |
| Cs–Cl | 4.013 | 1 | 0.0175 | 0.0608 | 0.1195 | 0.1786 | 0.2676 | 0.3566 | 2% |
| Cs–Cl | 4.102 | 1 | 0.0110 | 0.0362 | 0.0706 | 0.1053 | 0.1575 | 0.2099 | 5% |
| Cs–Cl | 4.303 | 1 | 0.0131 | 0.0452 | 0.0884 | 0.1321 | 0.1977 | 0.2635 | −5% |
| Au–Cl | 2.274 | 1 | 0.0017 | 0.0017 | 0.0020 | 0.0025 | 0.0034 | 0.0044 | 98% |
| Au–Cl | 2.276 | 1 | 0.0017 | 0.0017 | 0.0020 | 0.0026 | 0.0035 | 0.0045 | 98% |
| Au–Cl | 2.283 | 1 | 0.0017 | 0.0017 | 0.0021 | 0.0026 | 0.0036 | 0.0046 | 98% |
| Au–Cl | 2.286 | 1 | 0.0017 | 0.0018 | 0.0021 | 0.0027 | 0.0037 | 0.0047 | 98% |
| Hg–Cl | 2.281 | 1 | 0.0016 | 0.0016 | 0.0019 | 0.0024 | 0.0032 | 0.0041 | 97% |
| Hg–Cl | 2.287 | 1 | 0.0016 | 0.0016 | 0.0019 | 0.0024 | 0.0033 | 0.0042 | 96% |
| Hg–Cl | 2.289 | 1 | 0.0016 | 0.0017 | 0.0020 | 0.0025 | 0.0033 | 0.0043 | 96% |
| Hg–Cl | 2.289 | 1 | 0.0016 | 0.0016 | 0.0019 | 0.0024 | 0.0033 | 0.0042 | 97% |
| Hg–Cl | 2.290 | 1 | 0.0016 | 0.0016 | 0.0019 | 0.0024 | 0.0033 | 0.0042 | 97% |
| Hg–Cl | 2.291 | 1 | 0.0016 | 0.0017 | 0.0020 | 0.0025 | 0.0033 | 0.0043 | 97% |
| Hg–Cl | 2.297 | 1 | 0.0016 | 0.0017 | 0.0020 | 0.0026 | 0.0035 | 0.0045 | 95% |
| Hg–Cl | 2.309 | 1 | 0.0017 | 0.0018 | 0.0022 | 0.0028 | 0.0038 | 0.0049 | 95% |
| Hg–Cl | 2.322 | 1 | 0.0018 | 0.0019 | 0.0023 | 0.0030 | 0.0042 | 0.0054 | 93% |
| Hg–Cl | 2.329 | 1 | 0.0018 | 0.0019 | 0.0024 | 0.0031 | 0.0043 | 0.0056 | 95% |
| Hg–Cl | 2.330 | 1 | 0.0018 | 0.0019 | 0.0024 | 0.0031 | 0.0044 | 0.0057 | 93% |
| Hg–Cl | 2.331 | 1 | 0.0018 | 0.0019 | 0.0024 | 0.0031 | 0.0043 | 0.0056 | 95% |
| Hg–Cl | 2.331 | 1 | 0.0018 | 0.0019 | 0.0024 | 0.0031 | 0.0044 | 0.0056 | 95% |
| Hg–Cl | 2.335 | 1 | 0.0018 | 0.0019 | 0.0025 | 0.0032 | 0.0044 | 0.0057 | 95% |
| Hg–Cl | 2.337 | 1 | 0.0018 | 0.0020 | 0.0025 | 0.0032 | 0.0045 | 0.0058 | 95% |
| Hg–Cl | 2.340 | 1 | 0.0018 | 0.0020 | 0.0025 | 0.0033 | 0.0046 | 0.0060 | 95% |
| Hg–Cl | 2.345 | 1 | 0.0019 | 0.0020 | 0.0026 | 0.0034 | 0.0047 | 0.0061 | 94% |
| Hg–Cl | 2.367 | 1 | 0.0020 | 0.0022 | 0.0029 | 0.0038 | 0.0053 | 0.0070 | 93% |
| K–Au | 3.714 | 1 | 0.0074 | 0.0177 | 0.0336 | 0.0498 | 0.0744 | 0.0991 | 43% |
| K–Au | 3.754 | 1 | 0.0073 | 0.0169 | 0.0320 | 0.0475 | 0.0709 | 0.0944 | 41% |
| K–Au | 3.974 | 1 | 0.0082 | 0.0209 | 0.0400 | 0.0596 | 0.0890 | 0.1185 | 38% |
| Cs–Au | 3.878 | 1 | 0.0048 | 0.0148 | 0.0289 | 0.0431 | 0.0645 | 0.0859 | 46% |

Where a shell is narrow, a measurement sees its thermal σ² and the static variance of its lengths added together. By kind, and split at any gap of over 0.2 Å, these are:

| Pair | Contacts in the primitive cell | Mean length (Å) | Static variance (Å²) | Thermal σ² at 20 K (Å²) | At 300 K | Range of lengths (Å) | Range of σ² at 300 K |
| --- | --- | --- | --- | --- | --- | --- | --- |
| K–Cl | 31 | 3.224 | 0.0141 | 0.0080 | 0.0367 | 3.024 to 3.527 | 0.0178 to 0.0893 |
| Cs–Cl from 3.36 Å | 31 | 3.589 | 0.0394 | 0.0074 | 0.0496 | 3.362 to 4.102 | 0.0195 to 0.1786 |
| Cs–Cl from 4.30 Å | 1 | 4.303 | 0.0000 | 0.0131 | 0.1321 | 4.303 to 4.303 | 0.1321 to 0.1321 |
| Au–Cl | 4 | 2.280 | 0.0000 | 0.0017 | 0.0026 | 2.274 to 2.286 | 0.0025 to 0.0027 |
| Hg–Cl | 18 | 2.317 | 0.0006 | 0.0017 | 0.0029 | 2.281 to 2.367 | 0.0024 to 0.0038 |
| K–Au from 3.71 Å | 2 | 3.734 | 0.0004 | 0.0073 | 0.0487 | 3.714 to 3.754 | 0.0475 to 0.0498 |
| K–Au from 3.97 Å | 1 | 3.974 | 0.0000 | 0.0082 | 0.0596 | 3.974 to 3.974 | 0.0596 to 0.0596 |
| Cs–Au | 1 | 3.878 | 0.0000 | 0.0048 | 0.0431 | 3.878 to 3.878 | 0.0431 to 0.0431 |

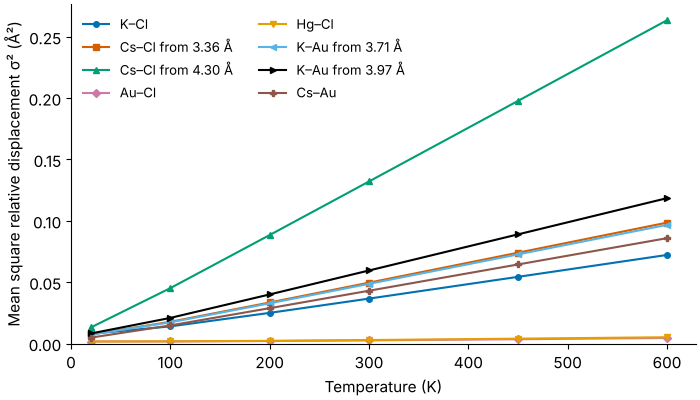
The mean σ² of each kind of near contact in ordering F1-1. A stiff bond has a small value that rises slowly.

### Pair distribution

Every pair within 13.5 Å adds a Gaussian of variance σ² at its distance. With ρᵢⱼ(r) the pairs of two elements per Å and per atom, each counted from both of its atoms, ρ the atoms per Å³ and w an element's weight, G(r) = Σ wᵢ·wⱼ·ρᵢⱼ(r)/(⟨w⟩²·r) − 4πr·ρ. Here ρ = 1/28.854. For X-rays w is taken as the atomic number, and for neutrons it is the natural element's scattering length in pymatgen's table. At 300 K, in 1/Å²:

| r (Å) | X-rays | neutrons |
| --- | --- | --- |
| 1.20 | −0.52 | −0.52 |
| 1.30 | −0.57 | −0.57 |
| 1.40 | −0.61 | −0.61 |
| 1.50 | −0.65 | −0.65 |
| 1.60 | −0.70 | −0.70 |
| 1.70 | −0.74 | −0.74 |
| 1.80 | −0.78 | −0.78 |
| 1.90 | −0.83 | −0.83 |
| 2.00 | −0.87 | −0.87 |
| 2.10 | −0.91 | −0.91 |
| 2.20 | −0.39 | −0.34 |
| 2.30 | 2.16 | 2.71 |
| 2.40 | −0.08 | 0.16 |
| 2.50 | −0.96 | −0.93 |
| 2.60 | −0.88 | −0.83 |
| 2.70 | −0.68 | −0.60 |
| 2.80 | −0.45 | −0.38 |
| 2.90 | −0.22 | −0.25 |
| 3.00 | −0.03 | −0.17 |
| 3.10 | 0.08 | −0.10 |
| 3.20 | 0.07 | −0.02 |
| 3.30 | 0.01 | 0.11 |
| 3.40 | −0.02 | 0.32 |
| 3.50 | 0.01 | 0.62 |
| 3.60 | 0.13 | 0.96 |
| 3.70 | 0.30 | 1.21 |
| 3.80 | 0.43 | 1.22 |
| 3.90 | 0.46 | 0.96 |
| 4.00 | 0.37 | 0.57 |
| 4.10 | 0.23 | 0.21 |
| 4.20 | 0.12 | −0.05 |
| 4.30 | 0.12 | −0.18 |
| 4.40 | 0.25 | −0.21 |
| 4.50 | 0.52 | 0.02 |
| 4.60 | 0.78 | 0.29 |
| 4.70 | 0.81 | 0.02 |
| 4.80 | 0.66 | −0.30 |
| 4.90 | 0.36 | −0.51 |
| 5.00 | −0.04 | −0.69 |
| 5.10 | −0.42 | −0.85 |
| 5.20 | −0.69 | −0.93 |
| 5.30 | −0.79 | −0.91 |
| 5.40 | −0.74 | −0.77 |
| 5.50 | −0.58 | −0.56 |
| 5.60 | −0.42 | −0.34 |
| 5.70 | −0.32 | −0.16 |
| 5.80 | −0.28 | −0.04 |
| 5.90 | −0.28 | 0.07 |
| 6.00 | −0.26 | 0.18 |
| 6.10 | −0.23 | 0.29 |
| 6.20 | −0.21 | 0.37 |
| 6.30 | −0.18 | 0.41 |
| 6.40 | −0.16 | 0.43 |
| 6.50 | −0.13 | 0.41 |
| 6.60 | −0.11 | 0.34 |
| 6.70 | −0.13 | 0.24 |
| 6.80 | −0.19 | 0.13 |
| 6.90 | −0.26 | 0.05 |
| 7.00 | −0.32 | 0.03 |
| 7.10 | −0.34 | 0.07 |
| 7.20 | −0.32 | 0.13 |
| 7.30 | −0.28 | 0.18 |
| 7.40 | −0.19 | 0.20 |
| 7.50 | −0.03 | 0.21 |
| 7.60 | 0.22 | 0.20 |
| 7.70 | 0.48 | 0.17 |
| 7.80 | 0.64 | 0.09 |
| 7.90 | 0.64 | −0.06 |
| 8.00 | 0.48 | −0.25 |

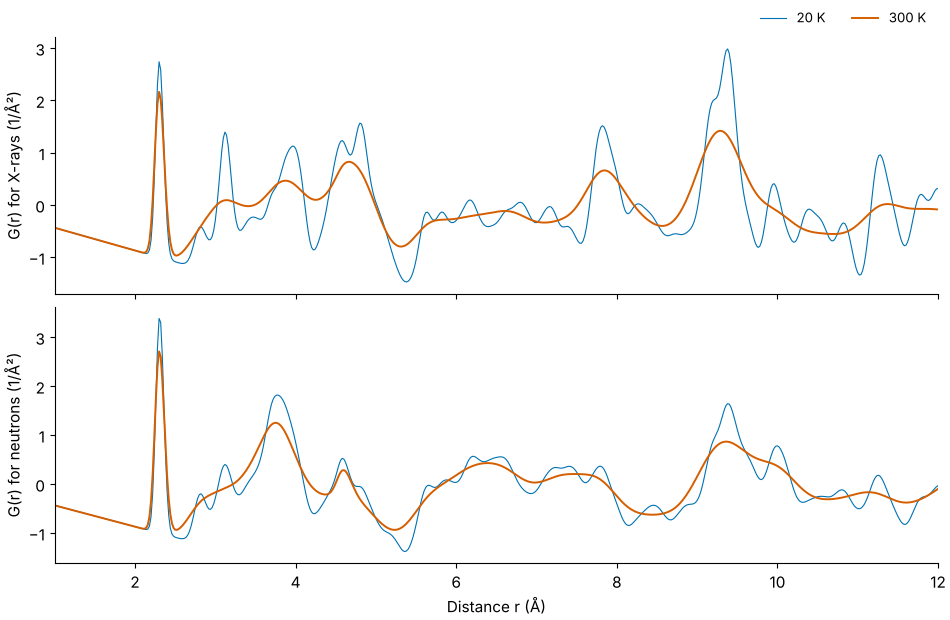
The reduced pair distribution function of ordering F1-1 at 20 and 300 K, weighted for X-rays and for neutrons. The peaks' widths come from harmonic vibration alone, with no instrument's blur.

### Kinetic energies and isotopes

An atom's kinetic energy K is half of its share of every mode's energy, and its mean force constant is its mass times its mean square angular frequency. K exceeds the classical 3kT/2 by an amount that, when hot, goes as the force constant over the mass, so among one element's sites the stiffest draws the heavy isotopes most. Modes too soft to count elsewhere are given their classical energy here. For a nominal isotope one unit heavier than the element's mean mass m, whether or not it has one, ln β = (K/kT − 3/2)/(m + 1), to first order in the mass. For the first site below at 300 K that is (40.162/25.852 − 1.5)/(35.45 + 1) = 1.47×10⁻³. Between two phases at equilibrium the difference of their 1000 ln β is the vibrational part of the fractionation, per thousand. In the heaviest elements the nucleus's size matters more.

| Element | Atoms | Nearest neighbour (Å) | K at 20 K (meV) | K at 300 K | K at 600 K | Force constant (N/m) | 1000 ln β at 300 K | At 600 K |
| --- | --- | --- | --- | --- | --- | --- | --- | --- |
| Cl | 1 | 2.796 | 12.129 | 40.162 | 78.254 | 39 | 1.47 | 0.37 |
| Cl | 1 | 2.787 | 11.982 | 40.181 | 78.264 | 40 | 1.49 | 0.38 |
| Cl | 1 | 2.274 | 15.035 | 41.597 | 79.003 | 82 | 2.99 | 0.77 |
| Cl | 1 | 2.335 | 15.221 | 41.467 | 78.932 | 78 | 2.85 | 0.73 |
| Cl | 1 | 2.331 | 14.671 | 41.438 | 78.919 | 77 | 2.82 | 0.72 |
| Cl | 1 | 2.286 | 15.147 | 41.537 | 78.970 | 80 | 2.93 | 0.75 |
| Cl | 1 | 2.340 | 15.907 | 41.573 | 78.984 | 81 | 2.97 | 0.76 |
| Cl | 1 | 2.290 | 16.424 | 41.986 | 79.206 | 94 | 3.40 | 0.88 |
| Cl | 1 | 2.289 | 15.946 | 41.881 | 79.153 | 91 | 3.29 | 0.85 |
| Cl | 1 | 2.281 | 16.333 | 42.038 | 79.235 | 95 | 3.46 | 0.89 |
| Cl | 1 | 2.287 | 15.727 | 41.926 | 79.178 | 92 | 3.34 | 0.86 |
| Cl | 1 | 2.818 | 11.771 | 40.069 | 78.206 | 37 | 1.37 | 0.35 |
| Cl | 1 | 2.329 | 15.609 | 41.567 | 78.984 | 81 | 2.96 | 0.76 |
| Cl | 1 | 2.289 | 16.297 | 41.952 | 79.189 | 93 | 3.37 | 0.87 |
| Cl | 1 | 2.322 | 14.540 | 41.433 | 78.918 | 77 | 2.82 | 0.72 |
| Cl | 1 | 2.291 | 16.036 | 41.878 | 79.150 | 90 | 3.29 | 0.85 |
| Cl | 1 | 2.330 | 15.722 | 41.613 | 79.008 | 82 | 3.01 | 0.77 |
| Cl | 1 | 2.331 | 15.274 | 41.516 | 78.958 | 79 | 2.91 | 0.74 |
| Cl | 1 | 2.810 | 11.068 | 39.962 | 78.152 | 34 | 1.26 | 0.32 |
| Cl | 1 | 2.276 | 15.005 | 41.574 | 78.991 | 81 | 2.97 | 0.76 |
| Cl | 1 | 2.771 | 11.614 | 40.047 | 78.195 | 36 | 1.35 | 0.34 |
| Cl | 1 | 2.297 | 15.769 | 41.878 | 79.151 | 91 | 3.29 | 0.85 |
| Cl | 1 | 2.345 | 15.572 | 41.487 | 78.940 | 78 | 2.87 | 0.73 |
| Cl | 1 | 2.283 | 15.423 | 41.608 | 79.006 | 82 | 3.00 | 0.77 |
| Cl | 1 | 2.367 | 15.045 | 41.289 | 78.837 | 72 | 2.67 | 0.68 |
| Cl | 1 | 2.337 | 15.595 | 41.536 | 78.967 | 80 | 2.93 | 0.75 |
| Cl | 1 | 2.309 | 15.383 | 41.701 | 79.057 | 85 | 3.10 | 0.80 |
| K | 1 | 3.063 | 9.643 | 39.663 | 78.001 | 28 | 0.85 | 0.21 |
| K | 1 | 3.024 | 10.651 | 39.881 | 78.111 | 34 | 1.06 | 0.27 |
| K | 1 | 3.108 | 9.483 | 39.633 | 77.986 | 27 | 0.82 | 0.21 |
| K | 1 | 3.151 | 9.017 | 39.542 | 77.940 | 24 | 0.74 | 0.19 |
| Cs | 1 | 3.385 | 5.387 | 39.048 | 77.691 | 29 | 0.08 | 0.02 |
| Cs | 1 | 3.431 | 5.447 | 39.058 | 77.696 | 30 | 0.08 | 0.02 |
| Cs | 1 | 3.362 | 6.038 | 39.140 | 77.738 | 38 | 0.10 | 0.03 |
| Au | 1 | 2.276 | 7.122 | 39.698 | 78.028 | 149 | 0.18 | 0.05 |
| Au | 1 | 2.274 | 7.124 | 39.702 | 78.030 | 150 | 0.18 | 0.05 |
| Hg | 1 | 2.281 | 6.794 | 39.763 | 78.066 | 164 | 0.19 | 0.05 |
| Hg | 1 | 2.331 | 6.924 | 39.631 | 77.994 | 140 | 0.16 | 0.04 |
| Hg | 1 | 2.297 | 6.919 | 39.718 | 78.041 | 156 | 0.18 | 0.05 |
| Hg | 1 | 2.322 | 6.724 | 39.632 | 77.995 | 141 | 0.16 | 0.04 |
| Hg | 1 | 2.289 | 6.792 | 39.746 | 78.057 | 161 | 0.19 | 0.05 |
| Hg | 1 | 2.287 | 6.777 | 39.745 | 78.056 | 161 | 0.19 | 0.05 |
| Hg | 1 | 2.335 | 6.944 | 39.634 | 77.995 | 141 | 0.16 | 0.04 |
| Hg | 1 | 2.345 | 6.868 | 39.577 | 77.965 | 131 | 0.15 | 0.04 |
| Hg | 1 | 2.329 | 6.960 | 39.647 | 78.002 | 143 | 0.17 | 0.04 |

## Ordering F1-4

The phonons are the learned potential's, from a supercell of 1485 atoms and a mesh of 8×8×6 wave vectors. Distances are those of its static structure, with no thermal expansion.

### Near contacts

Each row is a set of contacts that symmetry makes equal, in the first shell of its two elements. Two elements are listed if their shortest distance is within 1.25 times the larger of their nearest-neighbour distances. A shell ends at the widest gap in their distances that begins within 1.35 times the shortest. σ² is in Å². The last column is the share of the two atoms' separate motion at 300 K that their moving together removes.

| Pair | Length (Å) | In the primitive cell | σ² at 20 K | σ² at 100 K | σ² at 200 K | σ² at 300 K | σ² at 450 K | σ² at 600 K | Correlation |
| --- | --- | --- | --- | --- | --- | --- | --- | --- | --- |
| K–Cl | 3.028 | 1 | 0.0056 | 0.0073 | 0.0118 | 0.0168 | 0.0246 | 0.0325 | 78% |
| K–Cl | 3.056 | 1 | 0.0058 | 0.0079 | 0.0128 | 0.0184 | 0.0270 | 0.0357 | 75% |
| K–Cl | 3.061 | 1 | 0.0057 | 0.0083 | 0.0138 | 0.0199 | 0.0293 | 0.0388 | 69% |
| K–Cl | 3.100 | 1 | 0.0065 | 0.0091 | 0.0152 | 0.0220 | 0.0324 | 0.0429 | 74% |
| K–Cl | 3.134 | 1 | 0.0067 | 0.0098 | 0.0166 | 0.0241 | 0.0355 | 0.0471 | 66% |
| K–Cl | 3.140 | 1 | 0.0069 | 0.0105 | 0.0180 | 0.0261 | 0.0385 | 0.0510 | 70% |
| K–Cl | 3.147 | 1 | 0.0073 | 0.0112 | 0.0194 | 0.0281 | 0.0416 | 0.0552 | 73% |
| K–Cl | 3.148 | 1 | 0.0070 | 0.0106 | 0.0183 | 0.0266 | 0.0393 | 0.0521 | 69% |
| K–Cl | 3.164 | 1 | 0.0072 | 0.0110 | 0.0191 | 0.0277 | 0.0410 | 0.0544 | 64% |
| K–Cl | 3.175 | 1 | 0.0069 | 0.0113 | 0.0197 | 0.0287 | 0.0425 | 0.0563 | 56% |
| K–Cl | 3.176 | 1 | 0.0073 | 0.0112 | 0.0194 | 0.0282 | 0.0417 | 0.0553 | 67% |
| K–Cl | 3.177 | 1 | 0.0074 | 0.0115 | 0.0199 | 0.0290 | 0.0430 | 0.0570 | 63% |
| K–Cl | 3.178 | 1 | 0.0075 | 0.0117 | 0.0203 | 0.0296 | 0.0437 | 0.0580 | 63% |
| K–Cl | 3.181 | 1 | 0.0072 | 0.0113 | 0.0195 | 0.0284 | 0.0420 | 0.0558 | 63% |
| K–Cl | 3.183 | 1 | 0.0073 | 0.0114 | 0.0197 | 0.0287 | 0.0424 | 0.0563 | 61% |
| K–Cl | 3.190 | 1 | 0.0074 | 0.0116 | 0.0203 | 0.0296 | 0.0437 | 0.0581 | 61% |
| K–Cl | 3.195 | 1 | 0.0081 | 0.0139 | 0.0248 | 0.0363 | 0.0538 | 0.0714 | 47% |
| K–Cl | 3.234 | 1 | 0.0080 | 0.0132 | 0.0235 | 0.0343 | 0.0509 | 0.0676 | 57% |
| K–Cl | 3.241 | 1 | 0.0078 | 0.0134 | 0.0238 | 0.0348 | 0.0516 | 0.0686 | 50% |
| K–Cl | 3.246 | 1 | 0.0075 | 0.0132 | 0.0234 | 0.0342 | 0.0507 | 0.0673 | 44% |
| K–Cl | 3.251 | 1 | 0.0089 | 0.0169 | 0.0308 | 0.0452 | 0.0673 | 0.0894 | 54% |
| K–Cl | 3.270 | 1 | 0.0082 | 0.0146 | 0.0263 | 0.0385 | 0.0572 | 0.0760 | 45% |
| K–Cl | 3.281 | 1 | 0.0082 | 0.0147 | 0.0264 | 0.0387 | 0.0575 | 0.0764 | 42% |
| K–Cl | 3.290 | 1 | 0.0084 | 0.0153 | 0.0276 | 0.0405 | 0.0601 | 0.0799 | 44% |
| K–Cl | 3.293 | 1 | 0.0085 | 0.0161 | 0.0293 | 0.0431 | 0.0640 | 0.0851 | 44% |
| K–Cl | 3.344 | 1 | 0.0107 | 0.0224 | 0.0417 | 0.0616 | 0.0918 | 0.1221 | 42% |
| K–Cl | 3.360 | 1 | 0.0101 | 0.0200 | 0.0368 | 0.0544 | 0.0810 | 0.1077 | 35% |
| K–Cl | 3.371 | 1 | 0.0115 | 0.0257 | 0.0483 | 0.0716 | 0.1067 | 0.1421 | 40% |
| K–Cl | 3.464 | 1 | 0.0119 | 0.0271 | 0.0510 | 0.0757 | 0.1129 | 0.1503 | 7% |
| K–Cl | 3.510 | 1 | 0.0127 | 0.0303 | 0.0574 | 0.0852 | 0.1272 | 0.1694 | −1% |
| K–Cl | 3.534 | 1 | 0.0131 | 0.0312 | 0.0593 | 0.0881 | 0.1315 | 0.1750 | −2% |
| Cs–Cl | 3.341 | 1 | 0.0045 | 0.0071 | 0.0122 | 0.0177 | 0.0262 | 0.0347 | 72% |
| Cs–Cl | 3.362 | 1 | 0.0051 | 0.0082 | 0.0143 | 0.0209 | 0.0310 | 0.0411 | 78% |
| Cs–Cl | 3.370 | 1 | 0.0048 | 0.0079 | 0.0138 | 0.0201 | 0.0297 | 0.0394 | 68% |
| Cs–Cl | 3.375 | 1 | 0.0048 | 0.0077 | 0.0134 | 0.0196 | 0.0290 | 0.0384 | 64% |
| Cs–Cl | 3.385 | 1 | 0.0048 | 0.0081 | 0.0143 | 0.0209 | 0.0310 | 0.0411 | 71% |
| Cs–Cl | 3.388 | 1 | 0.0050 | 0.0080 | 0.0140 | 0.0205 | 0.0303 | 0.0402 | 72% |
| Cs–Cl | 3.404 | 1 | 0.0049 | 0.0081 | 0.0143 | 0.0209 | 0.0309 | 0.0411 | 64% |
| Cs–Cl | 3.408 | 1 | 0.0049 | 0.0082 | 0.0145 | 0.0212 | 0.0314 | 0.0417 | 63% |
| Cs–Cl | 3.440 | 1 | 0.0055 | 0.0098 | 0.0176 | 0.0258 | 0.0383 | 0.0508 | 67% |
| Cs–Cl | 3.455 | 1 | 0.0055 | 0.0093 | 0.0166 | 0.0244 | 0.0361 | 0.0480 | 61% |
| Cs–Cl | 3.457 | 1 | 0.0055 | 0.0095 | 0.0170 | 0.0249 | 0.0370 | 0.0492 | 60% |
| Cs–Cl | 3.472 | 1 | 0.0057 | 0.0100 | 0.0179 | 0.0262 | 0.0390 | 0.0518 | 57% |
| Cs–Cl | 3.474 | 1 | 0.0058 | 0.0108 | 0.0197 | 0.0289 | 0.0430 | 0.0571 | 63% |
| Cs–Cl | 3.503 | 1 | 0.0064 | 0.0124 | 0.0229 | 0.0337 | 0.0501 | 0.0667 | 62% |
| Cs–Cl | 3.510 | 1 | 0.0066 | 0.0131 | 0.0242 | 0.0356 | 0.0531 | 0.0706 | 61% |
| Cs–Cl | 3.537 | 1 | 0.0065 | 0.0125 | 0.0229 | 0.0338 | 0.0503 | 0.0668 | 48% |
| Cs–Cl | 3.538 | 1 | 0.0065 | 0.0124 | 0.0227 | 0.0335 | 0.0499 | 0.0663 | 48% |
| Cs–Cl | 3.574 | 1 | 0.0068 | 0.0138 | 0.0256 | 0.0378 | 0.0564 | 0.0750 | 53% |
| Cs–Cl | 3.606 | 1 | 0.0072 | 0.0155 | 0.0289 | 0.0427 | 0.0637 | 0.0847 | 47% |
| Cs–Cl | 3.618 | 1 | 0.0068 | 0.0143 | 0.0266 | 0.0393 | 0.0585 | 0.0778 | 33% |
| Cs–Cl | 3.640 | 1 | 0.0079 | 0.0178 | 0.0336 | 0.0497 | 0.0742 | 0.0988 | 34% |
| Cs–Cl | 3.645 | 1 | 0.0081 | 0.0186 | 0.0351 | 0.0521 | 0.0778 | 0.1035 | 27% |
| Cs–Cl | 3.685 | 1 | 0.0088 | 0.0219 | 0.0418 | 0.0621 | 0.0927 | 0.1234 | 43% |
| Cs–Cl | 3.689 | 1 | 0.0086 | 0.0211 | 0.0401 | 0.0595 | 0.0889 | 0.1183 | 39% |
| Cs–Cl | 3.702 | 1 | 0.0094 | 0.0248 | 0.0475 | 0.0706 | 0.1055 | 0.1405 | 37% |
| Cs–Cl | 3.739 | 1 | 0.0089 | 0.0225 | 0.0428 | 0.0637 | 0.0951 | 0.1266 | 28% |
| Cs–Cl | 3.939 | 1 | 0.0138 | 0.0536 | 0.1055 | 0.1577 | 0.2362 | 0.3147 | −3% |
| Cs–Cl | 3.939 | 1 | 0.0147 | 0.0475 | 0.0929 | 0.1387 | 0.2077 | 0.2767 | 14% |
| Cs–Cl | 3.985 | 1 | 0.0129 | 0.0489 | 0.0960 | 0.1435 | 0.2148 | 0.2863 | −5% |
| Cs–Cl | 4.102 | 1 | 0.0277 | 0.1108 | 0.2196 | 0.3288 | 0.4928 | 0.6568 | −6% |
| Cs–Cl | 4.244 | 1 | 0.0160 | 0.0588 | 0.1157 | 0.1729 | 0.2590 | 0.3451 | −9% |
| Cs–Cl | 4.426 | 1 | 0.0149 | 0.0588 | 0.1158 | 0.1731 | 0.2593 | 0.3455 | −15% |
| Cs–Cl | 4.434 | 1 | 0.0131 | 0.0500 | 0.0982 | 0.1467 | 0.2197 | 0.2927 | −8% |
| Au–Cl | 2.276 | 1 | 0.0017 | 0.0017 | 0.0020 | 0.0026 | 0.0035 | 0.0045 | 98% |
| Au–Cl | 2.277 | 1 | 0.0017 | 0.0017 | 0.0021 | 0.0026 | 0.0035 | 0.0045 | 98% |
| Au–Cl | 2.278 | 1 | 0.0017 | 0.0017 | 0.0020 | 0.0026 | 0.0035 | 0.0045 | 98% |
| Au–Cl | 2.283 | 1 | 0.0017 | 0.0018 | 0.0021 | 0.0026 | 0.0036 | 0.0047 | 98% |
| Hg–Cl | 2.284 | 1 | 0.0016 | 0.0016 | 0.0019 | 0.0024 | 0.0032 | 0.0041 | 97% |
| Hg–Cl | 2.290 | 1 | 0.0016 | 0.0017 | 0.0020 | 0.0025 | 0.0035 | 0.0044 | 96% |
| Hg–Cl | 2.292 | 1 | 0.0016 | 0.0017 | 0.0020 | 0.0025 | 0.0034 | 0.0043 | 97% |
| Hg–Cl | 2.293 | 1 | 0.0016 | 0.0017 | 0.0020 | 0.0025 | 0.0034 | 0.0043 | 96% |
| Hg–Cl | 2.293 | 1 | 0.0016 | 0.0017 | 0.0020 | 0.0026 | 0.0035 | 0.0045 | 96% |
| Hg–Cl | 2.295 | 1 | 0.0016 | 0.0017 | 0.0020 | 0.0025 | 0.0034 | 0.0043 | 96% |
| Hg–Cl | 2.299 | 1 | 0.0016 | 0.0017 | 0.0021 | 0.0027 | 0.0037 | 0.0047 | 95% |
| Hg–Cl | 2.305 | 1 | 0.0017 | 0.0018 | 0.0022 | 0.0028 | 0.0038 | 0.0049 | 95% |
| Hg–Cl | 2.313 | 1 | 0.0017 | 0.0018 | 0.0022 | 0.0028 | 0.0039 | 0.0050 | 94% |
| Hg–Cl | 2.318 | 1 | 0.0017 | 0.0018 | 0.0023 | 0.0029 | 0.0040 | 0.0052 | 94% |
| Hg–Cl | 2.326 | 1 | 0.0018 | 0.0019 | 0.0024 | 0.0030 | 0.0042 | 0.0055 | 95% |
| Hg–Cl | 2.331 | 1 | 0.0018 | 0.0019 | 0.0025 | 0.0032 | 0.0045 | 0.0058 | 95% |
| Hg–Cl | 2.338 | 1 | 0.0018 | 0.0020 | 0.0025 | 0.0032 | 0.0045 | 0.0058 | 94% |
| Hg–Cl | 2.338 | 1 | 0.0018 | 0.0019 | 0.0025 | 0.0032 | 0.0044 | 0.0057 | 95% |
| Hg–Cl | 2.339 | 1 | 0.0018 | 0.0020 | 0.0025 | 0.0033 | 0.0046 | 0.0060 | 93% |
| Hg–Cl | 2.340 | 1 | 0.0018 | 0.0020 | 0.0025 | 0.0032 | 0.0045 | 0.0058 | 94% |
| Hg–Cl | 2.341 | 1 | 0.0018 | 0.0020 | 0.0025 | 0.0032 | 0.0045 | 0.0058 | 95% |
| Hg–Cl | 2.358 | 1 | 0.0019 | 0.0021 | 0.0028 | 0.0036 | 0.0051 | 0.0066 | 93% |
| Cs–Au | 3.796 | 1 | 0.0047 | 0.0143 | 0.0279 | 0.0416 | 0.0623 | 0.0830 | 46% |

Where a shell is narrow, a measurement sees its thermal σ² and the static variance of its lengths added together. By kind, and split at any gap of over 0.2 Å, these are:

| Pair | Contacts in the primitive cell | Mean length (Å) | Static variance (Å²) | Thermal σ² at 20 K (Å²) | At 300 K | Range of lengths (Å) | Range of σ² at 300 K |
| --- | --- | --- | --- | --- | --- | --- | --- |
| K–Cl | 31 | 3.230 | 0.0148 | 0.0082 | 0.0385 | 3.028 to 3.534 | 0.0168 to 0.0881 |
| Cs–Cl from 3.34 Å | 26 | 3.512 | 0.0141 | 0.0064 | 0.0349 | 3.341 to 3.739 | 0.0177 to 0.0706 |
| Cs–Cl from 3.94 Å | 7 | 4.153 | 0.0406 | 0.0161 | 0.1802 | 3.939 to 4.434 | 0.1387 to 0.3288 |
| Au–Cl | 4 | 2.278 | 0.0000 | 0.0017 | 0.0026 | 2.276 to 2.283 | 0.0026 to 0.0026 |
| Hg–Cl | 18 | 2.316 | 0.0005 | 0.0017 | 0.0029 | 2.284 to 2.358 | 0.0024 to 0.0036 |
| Cs–Au | 1 | 3.796 | 0.0000 | 0.0047 | 0.0416 | 3.796 to 3.796 | 0.0416 to 0.0416 |

### Pair distribution

Every pair within 13.5 Å adds a Gaussian of variance σ² at its distance. With ρᵢⱼ(r) the pairs of two elements per Å and per atom, each counted from both of its atoms, ρ the atoms per Å³ and w an element's weight, G(r) = Σ wᵢ·wⱼ·ρᵢⱼ(r)/(⟨w⟩²·r) − 4πr·ρ. Here ρ = 1/28.959. For X-rays w is taken as the atomic number, and for neutrons it is the natural element's scattering length in pymatgen's table. At 300 K, in 1/Å²:

| r (Å) | X-rays | neutrons |
| --- | --- | --- |
| 1.20 | −0.52 | −0.52 |
| 1.30 | −0.56 | −0.56 |
| 1.40 | −0.61 | −0.61 |
| 1.50 | −0.65 | −0.65 |
| 1.60 | −0.69 | −0.69 |
| 1.70 | −0.74 | −0.74 |
| 1.80 | −0.78 | −0.78 |
| 1.90 | −0.82 | −0.82 |
| 2.00 | −0.87 | −0.87 |
| 2.10 | −0.91 | −0.91 |
| 2.20 | −0.39 | −0.34 |
| 2.30 | 2.20 | 2.76 |
| 2.40 | −0.10 | 0.13 |
| 2.50 | −0.97 | −0.94 |
| 2.60 | −0.88 | −0.83 |
| 2.70 | −0.68 | −0.60 |
| 2.80 | −0.44 | −0.38 |
| 2.90 | −0.21 | −0.25 |
| 3.00 | 0.00 | −0.16 |
| 3.10 | 0.11 | −0.08 |
| 3.20 | 0.08 | −0.01 |
| 3.30 | 0.00 | 0.11 |
| 3.40 | −0.04 | 0.30 |
| 3.50 | −0.01 | 0.58 |
| 3.60 | 0.12 | 0.94 |
| 3.70 | 0.30 | 1.21 |
| 3.80 | 0.43 | 1.23 |
| 3.90 | 0.45 | 0.97 |
| 4.00 | 0.35 | 0.57 |
| 4.10 | 0.20 | 0.21 |
| 4.20 | 0.10 | −0.04 |
| 4.30 | 0.12 | −0.17 |
| 4.40 | 0.28 | −0.19 |
| 4.50 | 0.54 | 0.03 |
| 4.60 | 0.79 | 0.29 |
| 4.70 | 0.79 | 0.00 |
| 4.80 | 0.64 | −0.32 |
| 4.90 | 0.36 | −0.50 |
| 5.00 | −0.01 | −0.66 |
| 5.10 | −0.39 | −0.82 |
| 5.20 | −0.69 | −0.93 |
| 5.30 | −0.83 | −0.94 |
| 5.40 | −0.81 | −0.82 |
| 5.50 | −0.66 | −0.61 |
| 5.60 | −0.47 | −0.36 |
| 5.70 | −0.32 | −0.16 |
| 5.80 | −0.26 | −0.02 |
| 5.90 | −0.25 | 0.08 |
| 6.00 | −0.27 | 0.17 |
| 6.10 | −0.25 | 0.26 |
| 6.20 | −0.20 | 0.36 |
| 6.30 | −0.13 | 0.45 |
| 6.40 | −0.06 | 0.50 |
| 6.50 | −0.01 | 0.50 |
| 6.60 | −0.01 | 0.43 |
| 6.70 | −0.09 | 0.29 |
| 6.80 | −0.23 | 0.12 |
| 6.90 | −0.39 | −0.01 |
| 7.00 | −0.48 | −0.06 |
| 7.10 | −0.48 | 0.00 |
| 7.20 | −0.40 | 0.09 |
| 7.30 | −0.30 | 0.17 |
| 7.40 | −0.19 | 0.20 |
| 7.50 | −0.03 | 0.19 |
| 7.60 | 0.20 | 0.18 |
| 7.70 | 0.47 | 0.16 |
| 7.80 | 0.67 | 0.11 |
| 7.90 | 0.71 | 0.00 |
| 8.00 | 0.57 | −0.17 |

### Kinetic energies and isotopes

An atom's kinetic energy K is half of its share of every mode's energy, and its mean force constant is its mass times its mean square angular frequency. K exceeds the classical 3kT/2 by an amount that, when hot, goes as the force constant over the mass, so among one element's sites the stiffest draws the heavy isotopes most. Modes too soft to count elsewhere are given their classical energy here. For a nominal isotope one unit heavier than the element's mean mass m, whether or not it has one, ln β = (K/kT − 3/2)/(m + 1), to first order in the mass. For the first site below at 300 K that is (40.181/25.852 − 1.5)/(35.45 + 1) = 1.49×10⁻³. Between two phases at equilibrium the difference of their 1000 ln β is the vibrational part of the fractionation, per thousand. In the heaviest elements the nucleus's size matters more.

| Element | Atoms | Nearest neighbour (Å) | K at 20 K (meV) | K at 300 K | K at 600 K | Force constant (N/m) | 1000 ln β at 300 K | At 600 K |
| --- | --- | --- | --- | --- | --- | --- | --- | --- |
| Cl | 1 | 2.795 | 12.206 | 40.181 | 78.263 | 40 | 1.49 | 0.38 |
| Cl | 1 | 2.792 | 11.536 | 40.050 | 78.197 | 36 | 1.35 | 0.34 |
| Cl | 1 | 2.276 | 15.199 | 41.622 | 79.016 | 83 | 3.02 | 0.77 |
| Cl | 1 | 2.341 | 15.454 | 41.491 | 78.943 | 79 | 2.88 | 0.74 |
| Cl | 1 | 2.326 | 14.977 | 41.513 | 78.958 | 79 | 2.90 | 0.74 |
| Cl | 1 | 2.283 | 15.280 | 41.575 | 78.990 | 81 | 2.97 | 0.76 |
| Cl | 1 | 2.331 | 15.585 | 41.540 | 78.969 | 80 | 2.93 | 0.75 |
| Cl | 1 | 2.292 | 16.358 | 41.970 | 79.197 | 93 | 3.39 | 0.87 |
| Cl | 1 | 2.290 | 16.074 | 41.909 | 79.167 | 91 | 3.32 | 0.85 |
| Cl | 1 | 2.284 | 16.118 | 41.966 | 79.198 | 93 | 3.38 | 0.87 |
| Cl | 1 | 2.299 | 15.218 | 41.738 | 79.079 | 86 | 3.14 | 0.81 |
| Cl | 1 | 2.811 | 12.160 | 40.166 | 78.255 | 39 | 1.47 | 0.37 |
| Cl | 1 | 2.338 | 15.174 | 41.452 | 78.924 | 78 | 2.84 | 0.73 |
| Cl | 1 | 2.295 | 15.935 | 41.842 | 79.131 | 89 | 3.25 | 0.84 |
| Cl | 1 | 2.313 | 14.673 | 41.519 | 78.964 | 80 | 2.91 | 0.75 |
| Cl | 1 | 2.293 | 16.072 | 41.882 | 79.152 | 91 | 3.29 | 0.85 |
| Cl | 1 | 2.318 | 16.250 | 41.791 | 79.100 | 88 | 3.20 | 0.82 |
| Cl | 1 | 2.340 | 15.316 | 41.481 | 78.939 | 78 | 2.87 | 0.73 |
| Cl | 1 | 2.784 | 11.120 | 39.982 | 78.163 | 34 | 1.28 | 0.32 |
| Cl | 1 | 2.277 | 14.861 | 41.540 | 78.973 | 80 | 2.93 | 0.75 |
| Cl | 1 | 2.773 | 11.625 | 40.047 | 78.195 | 36 | 1.35 | 0.34 |
| Cl | 1 | 2.293 | 15.922 | 41.914 | 79.170 | 92 | 3.33 | 0.86 |
| Cl | 1 | 2.339 | 15.453 | 41.508 | 78.953 | 79 | 2.90 | 0.74 |
| Cl | 1 | 2.278 | 15.625 | 41.674 | 79.041 | 84 | 3.07 | 0.79 |
| Cl | 1 | 2.358 | 15.317 | 41.387 | 78.888 | 75 | 2.77 | 0.71 |
| Cl | 1 | 2.338 | 15.218 | 41.460 | 78.928 | 78 | 2.85 | 0.73 |
| Cl | 1 | 2.305 | 15.519 | 41.767 | 79.091 | 87 | 3.17 | 0.81 |
| K | 1 | 3.028 | 10.686 | 39.897 | 78.119 | 35 | 1.08 | 0.27 |
| K | 1 | 3.100 | 9.330 | 39.615 | 77.976 | 26 | 0.81 | 0.20 |
| K | 1 | 3.164 | 9.055 | 39.550 | 77.944 | 24 | 0.74 | 0.19 |
| K | 1 | 3.140 | 9.083 | 39.558 | 77.948 | 24 | 0.75 | 0.19 |
| Cs | 1 | 3.341 | 6.280 | 39.175 | 77.755 | 42 | 0.11 | 0.03 |
| Cs | 1 | 3.404 | 5.342 | 39.044 | 77.689 | 28 | 0.08 | 0.02 |
| Cs | 1 | 3.408 | 5.320 | 39.043 | 77.689 | 28 | 0.08 | 0.02 |
| Au | 1 | 2.277 | 7.135 | 39.701 | 78.029 | 149 | 0.18 | 0.05 |
| Au | 1 | 2.276 | 7.138 | 39.706 | 78.033 | 150 | 0.18 | 0.05 |
| Hg | 1 | 2.284 | 6.793 | 39.756 | 78.062 | 163 | 0.19 | 0.05 |
| Hg | 1 | 2.326 | 6.890 | 39.642 | 78.000 | 143 | 0.17 | 0.04 |
| Hg | 1 | 2.293 | 6.863 | 39.726 | 78.045 | 157 | 0.18 | 0.05 |
| Hg | 1 | 2.313 | 6.804 | 39.668 | 78.014 | 147 | 0.17 | 0.04 |
| Hg | 1 | 2.293 | 6.855 | 39.740 | 78.053 | 160 | 0.18 | 0.05 |
| Hg | 1 | 2.290 | 6.768 | 39.722 | 78.044 | 157 | 0.18 | 0.05 |
| Hg | 1 | 2.338 | 6.959 | 39.631 | 77.994 | 140 | 0.16 | 0.04 |
| Hg | 1 | 2.339 | 6.841 | 39.588 | 77.971 | 133 | 0.16 | 0.04 |
| Hg | 1 | 2.338 | 7.031 | 39.637 | 77.997 | 141 | 0.16 | 0.04 |

## Limits

As a test, six supercells were drawn from the harmonic phonons' own distribution of displacements, with zero-point motion. This is the rms force that the harmonic constants miss in them, as a share of the whole, at the first of 100, 300 and 600 K where it passes 40%. The test's supercell is smaller than the phonons', and has harmonic constants of its own. A large share need not shift an element's mean frequency much.

| T (K) | All atoms of ordering F1-1 | Cl | K | Cs | Au | Hg |
| --- | --- | --- | --- | --- | --- | --- |
| 300 | 52% | 53% | 47% | 47% | 34% | 55% |

| T (K) | All atoms of ordering F1-4 | Cl | K | Cs | Au | Hg |
| --- | --- | --- | --- | --- | --- | --- |
| 300 | 52% | 53% | 53% | 61% | 32% | 54% |

The motion is harmonic, so the peaks are symmetric. These values have no error bar of their own. In ordering F1-1 52% of the rms force at 300 K isn't harmonic, so its values at that temperature and above are rough. In ordering F1-4 52% of the rms force at 300 K isn't harmonic, so its values at that temperature and above are rough. No separate long-range electric term is added to the phonons, so the splitting of longitudinal from transverse optical modes is missing at Γ and rough near it. The Cs–Cl shell has no clear end, as the next distance after 4.303 Å is 4.529 Å. Neutrons are strongly absorbed by natural Hg, and that absorption is left out.
